# Band edges against the vacuum: Ba12Mg7Be2As6Cl24, polymorph F1

The nominal charges in Ba12Mg7Be2As6Cl24 are Ba +2, Mg +2, Be +2, As -3 and Cl -1.

## Set-up

The slabs are cut from polymorph F1, in its state F1-1, as DFT relaxed it. The slabs are those of the surface energies, with the same indices.

A crystal's levels have no zero of their own, so a slab ties them to the vacuum. A thin slab's own levels are moved by its faces and by confinement, so the crystal's edges are carried into it instead, by the potential at the cores of the atoms in its middle. The ionisation energy runs from the valence top to the vacuum, and the electron affinity from the conduction bottom. Both depend on the face, through its dipole.

## The crystal

In r²SCAN+rVV10 on a 3×2×2 mesh, VASP printed the potential at each atom's core, and the levels at the k-points of the two edges:

```
 average (electrostatic) potential at core
       1 -37.0787       2 -36.7721       3 -41.3657       4 -41.4870       5 -41.3431
       6 -41.3842       7 -41.2948       8 -41.0676       9 -41.4211      10-150.9543
      11-150.1560      12-150.5374      13-150.3883      14-150.4048      15-150.5711
      16-150.8187      17-150.9363      18-150.4024      19-150.9520      20-150.4253
      21-150.3685      22-150.3111      23-150.4706      24-150.6056      25-150.7614
      26-151.0283      27-150.4709      28-150.4633      29-150.5149      30-150.6138
      31-150.5267      32-150.4578      33-150.6019      34 -36.8691      35 -36.6463
      36 -36.4208      37 -36.8895      38 -36.5798      39 -36.8882      40 -89.4237
      41 -89.7694      42 -90.1760      43 -89.7651      44 -89.5408      45 -89.4660
      46 -89.6146      47 -89.6947      48 -89.5544      49 -89.4860      50 -90.2366
      51 -89.4817

 k-point     1 :       0.0000    0.0000    0.0000
  band No.  band energies     occupation 
    196       2.6552      2.00000
    197       2.8369      2.00000
    198       3.1014      2.00000
    199       5.6699      0.00000
    200       5.8402      0.00000
    201       5.9557      0.00000

 k-point     6 :       0.3333    0.0000    0.5000
  band No.  band energies     occupation 
    196       2.5238      2.00000
    197       2.6532      2.00000
    198       3.0356      2.00000
    199       5.3376      0.00000
    200       5.8139      0.00000
    201       6.0718      0.00000
```

The highest filled level is 3.101 eV and the lowest empty one 5.338, on the crystal's own zero. The band structure of this state, which has more k-points and is given with its DFT results, found its top 0.000 eV above the mesh's, so at 3.101 eV, and a gap of 2.237.

## The (001) face

The slab has 51 atoms in 1 repeat of the crystal, and as cut is 17.0 Å thick. No thicker one was run in DFT.

This is VASP's electrostatic energy of an electron, averaged over planes, on the slab's own zero. Each pair is a height above the slab's middle in Å and the energy in eV.

```
−15.92 4.115; −15.42 4.115; −14.92 4.115; −14.42 4.115; −13.92 4.114; −13.42 4.114; −12.92 4.113; −12.42 4.112; −11.92 4.109; −11.42 4.098; −10.92 4.051; −10.42 3.816; −9.92 2.638; −9.42 1.000; −8.92 0.612; −8.42 −2.012; −7.92 −3.272; −7.42 −5.492; −6.92 −3.593; −6.42 −4.010; −5.92 −4.272; −5.42 −3.978; −4.92 −4.210; −4.42 −3.217; −3.92 −4.936; −3.42 −3.004; −2.92 −4.693; −2.42 −4.222; −1.92 −2.929; −1.42 −4.801; −0.92 −3.964; −0.42 −4.683; 0.08 −3.363; 0.58 −4.735; 1.08 −3.074; 1.58 −4.922; 2.08 −8.570; 2.58 −4.959; 3.08 −0.713; 3.58 −0.436; 4.08 −2.513; 4.58 −3.480; 5.08 −3.843; 5.58 −3.261; 6.08 −2.688; 6.58 −1.667; 7.08 0.082; 7.58 0.417; 8.08 −0.684; 8.58 −1.249; 9.08 2.324; 9.58 3.860; 10.08 4.156; 10.58 4.213; 11.08 4.225; 11.58 4.228; 12.08 4.229; 12.58 4.230; 13.08 4.231; 13.58 4.231; 14.08 4.231; 14.58 4.231; 15.08 4.231; 15.58 4.231; 16.08 4.231
```

The vacuum level, read 1.5 Å from the cell's edge, is 4.115 eV below the slab and 4.231 above it. It changes by 0.000 eV over the next 0.7 Å inward.

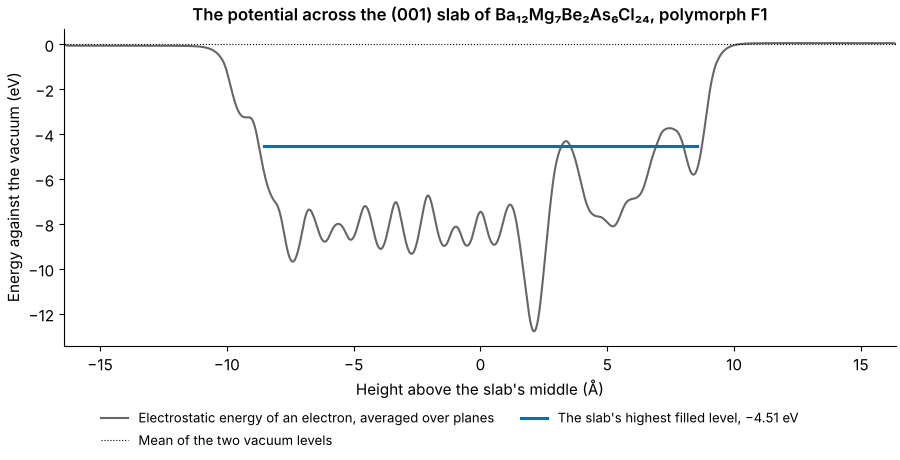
The potential across the (001) slab in r²SCAN+rVV10, with the slab's own highest filled level.

VASP printed the potential at each atom's core, and the levels at the k-points of the slab's highest filled one and its lowest empty one:

```
 average (electrostatic) potential at core
       1 -40.2995       2 -40.5860       3 -44.6344       4 -44.7710       5 -44.9819
       6 -44.7462       7 -44.8937       8 -44.8578       9 -45.2350      10-153.4372
      11-153.5587      12-154.0291      13-153.8947      14-154.5656      15-154.5370
      16-154.4444      17-154.3476      18-154.4463      19-154.2875      20-154.3295
      21-154.2263      22-154.4618      23-154.3662      24-154.2219      25-154.2725
      26-154.5127      27-154.3160      28-154.2757      29-154.5508      30-154.5614
      31-154.6709      32-153.9169      33-153.8347      34 -40.3730      35 -40.2946
      36 -40.0340      37 -40.2689      38 -40.0459      39 -40.3142      40 -93.8663
      41 -93.6226      42 -93.4536      43 -93.4668      44 -93.4950      45 -93.4320
      46 -93.3309      47 -93.5367      48 -94.0066      49 -93.3222      50 -93.3975
      51 -93.8019

 k-point     1 :       0.0000    0.0000    0.0000
  band No.  band energies     occupation 
    196      -0.8441      2.00000
    197      -0.6692      2.00000
    198      -0.3346      2.00000
    199       1.9010      0.00000
    200       2.3168      0.00000
    201       2.3721      0.00000

 k-point     2 :       0.3333    0.0000    0.0000
  band No.  band energies     occupation 
    196      -0.9833      2.00000
    197      -0.8932      2.00000
    198      -0.4031      2.00000
    199       1.8324      0.00000
    200       2.0710      0.00000
    201       2.3939      0.00000
```

The potential at each atom's core, in eV, is compared with that at the same site of the crystal. The atoms marked as inner give the shift between the two zeros, and the others show how far the face's influence reaches.

| Atom | Height (Å) | In the slab | In the crystal | Shift | Inner |
| --- | --- | --- | --- | --- | --- |
| Cl 11 | −9.48 | −153.559 | −150.606 | −2.953 |  |
| Cl 10 | −8.38 | −153.437 | −150.156 | −3.281 |  |
| Ba 40 | −8.22 | −93.866 | −89.695 | −4.172 |  |
| Cl 13 | −7.38 | −153.895 | −150.614 | −3.281 |  |
| Cl 12 | −7.38 | −154.029 | −150.458 | −3.571 |  |
| Ba 41 | −7.35 | −93.623 | −90.176 | −3.447 |  |
| Cl 14 | −6.32 | −154.566 | −150.311 | −4.254 |  |
| Ba 42 | −6.29 | −93.454 | −89.486 | −3.968 |  |
| Cl 15 | −5.97 | −154.537 | −150.369 | −4.168 |  |
| Cl 16 | −5.25 | −154.444 | −150.515 | −3.929 |  |
| Ba 43 | −5.07 | −93.467 | −89.424 | −4.043 |  |
| Cl 17 | −4.92 | −154.348 | −150.405 | −3.943 |  |
| Cl 18 | −3.96 | −154.446 | −150.388 | −4.058 |  |
| Cl 19 | −3.94 | −154.287 | −150.425 | −3.862 |  |
| Ba 44 | −3.81 | −93.495 | −89.554 | −3.941 |  |
| Ba 45 | −2.75 | −93.432 | −89.541 | −3.891 | yes |
| Cl 20 | −2.74 | −154.329 | −150.463 | −3.866 | yes |
| Cl 21 | −2.69 | −154.226 | −150.471 | −3.755 | yes |
| Ba 46 | −1.70 | −93.331 | −89.466 | −3.865 | yes |
| Cl 22 | −1.45 | −154.462 | −150.537 | −3.924 | yes |
| Cl 23 | −1.44 | −154.366 | −150.527 | −3.839 | yes |
| Cl 24 | −0.56 | −154.222 | −150.402 | −3.820 | yes |
| Cl 25 | −0.47 | −154.273 | −150.471 | −3.802 | yes |
| Ba 47 | −0.41 | −93.537 | −89.769 | −3.767 | yes |
| Cl 26 | 0.44 | −154.513 | −150.761 | −3.751 | yes |
| Cl 27 | 0.59 | −154.316 | −150.571 | −3.745 | yes |
| Ba 48 | 0.92 | −94.007 | −90.237 | −3.770 | yes |
| Ba 49 | 1.72 | −93.322 | −89.615 | −3.708 | yes |
| Cl 28 | 1.86 | −154.276 | −150.602 | −3.674 | yes |
| Cl 29 | 2.02 | −154.551 | −150.936 | −3.615 | yes |
| Cl 30 | 2.25 | −154.561 | −150.954 | −3.607 | yes |
| Cl 31 | 2.38 | −154.671 | −151.028 | −3.643 | yes |
| Ba 50 | 2.79 | −93.397 | −89.765 | −3.632 | yes |
| Mg 3 | 4.18 | −44.634 | −41.068 | −3.567 |  |
| Mg 4 | 4.19 | −44.771 | −41.343 | −3.428 |  |
| As 34 | 4.39 | −40.373 | −36.889 | −3.483 |  |
| Mg 5 | 4.50 | −44.982 | −41.487 | −3.495 |  |
| Mg 6 | 4.62 | −44.746 | −41.295 | −3.451 |  |
| As 35 | 4.73 | −40.295 | −36.646 | −3.648 |  |
| As 36 | 4.92 | −40.034 | −36.421 | −3.613 |  |
| Be 1 | 5.07 | −40.300 | −36.772 | −3.527 |  |
| Be 2 | 5.60 | −40.586 | −37.079 | −3.507 |  |
| As 37 | 5.71 | −40.269 | −36.869 | −3.400 |  |
| As 38 | 5.80 | −40.046 | −36.580 | −3.466 |  |
| As 39 | 6.16 | −40.314 | −36.888 | −3.426 |  |
| Mg 7 | 6.27 | −44.894 | −41.384 | −3.510 |  |
| Mg 9 | 6.35 | −45.235 | −41.366 | −3.869 |  |
| Mg 8 | 6.40 | −44.858 | −41.421 | −3.437 |  |
| Ba 51 | 7.71 | −93.802 | −89.482 | −4.320 |  |
| Cl 32 | 8.42 | −153.917 | −150.952 | −2.965 |  |
| Cl 33 | 8.60 | −153.835 | −150.819 | −3.016 |  |

The 18 inner atoms' mean shift is −3.760 eV, with a scatter of 0.046 about a slope that, if it went on, would drop 0.39 eV from the middle to a side.

No band edges are taken from this face, since its two sides differ, and its middle holds a field of about 0.05 V/Å, in a slab 17 Å thick. Its own highest filled level lies 4.45 and 4.57 eV under the vacuum below and above.

## Limits

The faces are clean and in vacuum. Water, adsorbates or another termination add dipoles, which would move these levels. Spin–orbit coupling is left out, and would move an edge that lies on a heavy element. (001) gives no band edges, since its two sides differ, and its middle holds a field of about 0.05 V/Å, in a slab 17 Å thick.
